# Inelastic neutron scattering: Fe5Ni4O2F14, polymorph F2

The nominal charges in Fe5Ni4O2F14 are Fe +2, Ni +2, O -2 and F -1.

The phonons here are calculated in the learned interatomic potential that was used for the structure search.

A neutron that creates a phonon loses that phonon's energy, so the scattering at each momentum transfer Q maps the spectrum. For one mode of angular frequency ω and eigenvector e, the strength is |Σ b·exp(−Q·U·Q/2)·(Q·e)/√m|²·(n + 1)·ħ/(2ω). Σ runs over the primitive cell's N atoms, b is the natural element's coherent scattering length in pymatgen's table, U the atom's mean square displacement, m its mass and n the mode's occupation. The dynamical matrix is taken at Q with the atoms' positions in its phases, so e already holds the phase factor through which the atoms interfere. S(Q, E) is the sum of the strengths in an energy bin, averaged over the directions of Q, and divided by N and by the bin's width. Modes under 0.1 THz are left out.

Polymorph F2's values are those of ordering F2-1 (P-1, 25 atoms) alone. It stands for 98% of the weight at 300 K, which is its own and that of any other orderings that weren't calculated and are assigned to it. It is periodic, so disorder among the sites isn't included.

## Polymorph F2

The phonons are the learned potential's, from a supercell of 3350 atoms. In each of 40 shells of Q, 0.25 1/Å thick, 100 vectors were drawn at random. The table gives S(Q, E) in thousandths of fm² per meV and atom, averaged over ranges of Q in 1/Å. Empty rows are skipped. Below the optical modes the scattering comes from few of the vectors, and is the least sure. Warming fills the low modes, but its thermal factor also weakens every one-phonon line, so the warm spectrum can lie under the cold one at high energies.

| Energy (meV) | 20 K, Q 0 to 2 | 20 K, Q 2 to 4 | 20 K, Q 4 to 6 | 20 K, Q 6 to 8 | 20 K, Q 8 to 10 | 300 K, Q 2 to 10 |
| --- | --- | --- | --- | --- | --- | --- |
| 0.0 to 2.2 | 0.1 | 9.9 | 23.3 | 18.9 | 6.5 | 130.0 |
| 2.2 to 4.4 | 0.2 | 13.3 | 9.2 | 47.5 | 63.9 | 175.4 |
| 4.4 to 6.6 | 0.8 | 8.9 | 36.6 | 57.1 | 90.4 | 178.1 |
| 6.6 to 8.8 | 0.9 | 22.1 | 47.3 | 94.1 | 131.6 | 212.5 |
| 8.8 to 10.9 | 1.9 | 34.2 | 78.0 | 183.3 | 196.0 | 288.4 |
| 10.9 to 13.1 | 2.5 | 40.0 | 84.9 | 195.8 | 266.3 | 289.5 |
| 13.1 to 15.3 | 3.0 | 45.8 | 98.7 | 231.6 | 310.8 | 293.8 |
| 15.3 to 17.5 | 3.6 | 46.7 | 104.8 | 209.7 | 302.3 | 252.6 |
| 17.5 to 19.7 | 3.2 | 41.9 | 97.1 | 188.3 | 275.5 | 210.9 |
| 19.7 to 21.9 | 3.7 | 41.6 | 101.0 | 193.6 | 273.6 | 197.6 |
| 21.9 to 24.1 | 3.8 | 38.0 | 84.0 | 163.4 | 231.4 | 155.7 |
| 24.1 to 26.3 | 3.6 | 31.6 | 71.3 | 137.3 | 209.8 | 129.0 |
| 26.3 to 28.4 | 2.9 | 22.7 | 54.0 | 109.8 | 153.1 | 94.0 |
| 28.4 to 30.6 | 2.3 | 16.8 | 41.6 | 83.9 | 111.9 | 68.1 |
| 30.6 to 32.8 | 2.7 | 19.7 | 48.9 | 94.8 | 131.5 | 76.9 |
| 32.8 to 35.0 | 2.7 | 18.5 | 50.9 | 97.9 | 143.7 | 78.4 |
| 35.0 to 37.2 | 2.3 | 16.8 | 45.1 | 83.5 | 123.7 | 65.6 |
| 37.2 to 39.4 | 2.5 | 16.8 | 43.9 | 79.8 | 115.2 | 61.7 |
| 39.4 to 41.6 | 2.9 | 17.7 | 49.1 | 77.6 | 131.2 | 64.4 |
| 41.6 to 43.8 | 2.1 | 11.1 | 37.5 | 59.1 | 91.6 | 45.7 |
| 43.8 to 46.0 | 1.6 | 10.0 | 28.8 | 45.7 | 68.7 | 34.9 |
| 46.0 to 48.1 | 1.0 | 5.5 | 18.1 | 26.0 | 47.0 | 21.2 |
| 48.1 to 50.3 | 1.4 | 7.5 | 23.7 | 36.2 | 61.3 | 28.0 |
| 50.3 to 52.5 | 2.0 | 10.1 | 29.4 | 44.0 | 73.5 | 33.8 |
| 52.5 to 54.7 | 1.8 | 6.9 | 19.8 | 32.1 | 49.7 | 23.2 |
| 54.7 to 56.9 | 1.9 | 7.7 | 21.7 | 30.8 | 53.3 | 24.4 |
| 56.9 to 59.1 | 1.4 | 4.1 | 13.9 | 22.3 | 37.0 | 16.4 |
| 59.1 to 61.3 | 2.0 | 7.1 | 20.4 | 33.2 | 51.4 | 23.2 |
| 61.3 to 63.5 | 1.3 | 4.0 | 11.7 | 20.3 | 34.3 | 14.4 |
| 63.5 to 65.7 | 0.0 | 0.0 | 0.3 | 0.2 | 0.6 | 0.2 |
| 65.7 to 67.8 | 0.8 | 3.5 | 10.2 | 15.6 | 25.2 | 11.7 |
| 67.8 to 70.0 | 0.8 | 3.4 | 9.0 | 16.1 | 24.7 | 11.4 |
| 81.0 to 83.2 | 0.9 | 4.0 | 10.5 | 16.5 | 31.5 | 13.1 |
| 83.2 to 85.3 | 0.4 | 1.6 | 5.2 | 7.6 | 16.3 | 6.4 |

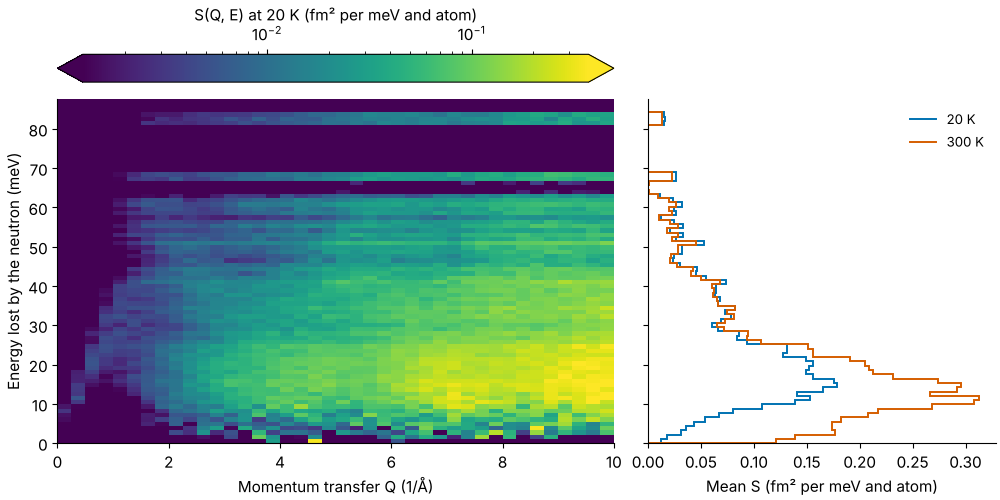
The coherent one-phonon scattering by a powder of F2 at 20 K (left, on a logarithmic scale), and its mean over Q from 2 to 10 1/Å at two temperatures (right). The speckle comes from sampling 100 vectors in each shell of Q.

These are the peaks of the mean spectrum at 20 K. A peak is a bin, 1.09 meV wide, that stands over three combined standard errors above the dip between it and any higher one. The search starts after the first bin that lies wholly above 0.1 THz, and at most the ten highest are listed.

| Energy (meV) | THz | S (fm² per meV and atom) | Standard error of S over ten batches of directions |
| --- | --- | --- | --- |
| 14.8 | 3.57 | 0.1785 | ±0.0055 |
| 34.5 | 8.33 | 0.0825 | ±0.0022 |
| 41.0 | 9.92 | 0.0738 | ±0.0018 |
| 50.9 | 12.30 | 0.0525 | ±0.0017 |
| 53.1 | 12.83 | 0.0334 | ±0.0009 |
| 55.3 | 13.36 | 0.0327 | ±0.0011 |
| 60.7 | 14.68 | 0.0320 | ±0.0006 |
| 68.4 | 16.54 | 0.0266 | ±0.0010 |
| 82.6 | 19.98 | 0.0159 | ±0.0004 |

## Limits

The bars cover the sampling alone. Incoherent scattering, absorption, scattering by several phonons and the modes' widths are left out, as is which Q and E an instrument can reach. No separate long-range electric term is added to the phonons, so the splitting of longitudinal from transverse optical modes is missing at Γ and rough near it. The potential has no spins, and magnetic scattering is left out.
